# Thermal expansion and heat capacity: Yb2Os3S8O24, polymorph S10

The nominal charges in Yb2Os3S8O24 are Yb +2, Os +4, S +4 and O -2.

The phonons here are calculated in the learned interatomic potential that was used for the structure search.

A harmonic crystal doesn't expand. A real one does because its frequencies change with strain, so that straining it can lower the phonons' free energy at the cost of some elastic energy. Two routes are taken. The first expands to first order about the static structure, which gives every direction. The second finds the least of the free energy over several volumes, which also gives the bulk modulus against temperature, but it keeps the static shape of the cell at each volume. Neither includes the change of frequency that the phonons' own amplitudes bring.

## Polymorph S10

The structure (P1, 37 atoms) was taken from DFT and relaxed again in the learned potential, since phonons need a structure at rest in the forces that are used. Its volume went from 13.875 to 13.820 Å³ per atom, a change of −0.4%, and the furthest that an atom moved within the cell was 0.272 Å. The conventional cell is then a = 7.942, b = 8.241 and c = 8.536 Å, with α = 107.0°, β = 95.0° and γ = 103.8°.

The force constants come from moving each of the 37 atoms of the primitive cell by ±0.02 Å along three axes, in a supercell of 3182 atoms whose shortest repeat is 37.4 Å. On a mesh of 8×8×8 wave vectors, which avoids Γ, the frequencies reach 39.57 THz and average 14.67 THz. The lowest is 0.22 THz, so none is imaginary.

The mesh's modes are spread as follows, per atom of the crystal. Each mode is divided among the elements by their shares of its kinetic energy.

| Frequency (THz) | All | O | S | Yb | Os |
| --- | --- | --- | --- | --- | --- |
| 0.00 to 1.32 | 0.0422 | 0.0115 | 0.0064 | 0.0105 | 0.0138 |
| 1.32 to 2.64 | 0.1934 | 0.0586 | 0.0263 | 0.0478 | 0.0608 |
| 2.64 to 3.96 | 0.2262 | 0.0966 | 0.0304 | 0.0473 | 0.0519 |
| 3.96 to 5.28 | 0.2662 | 0.1618 | 0.0515 | 0.0221 | 0.0308 |
| 5.28 to 6.60 | 0.2139 | 0.1312 | 0.0425 | 0.0122 | 0.0279 |
| 6.60 to 7.92 | 0.1924 | 0.1304 | 0.0351 | 0.0122 | 0.0146 |
| 7.92 to 9.23 | 0.1978 | 0.1291 | 0.0448 | 0.0055 | 0.0185 |
| 9.23 to 10.55 | 0.1374 | 0.1022 | 0.0233 | 0.0027 | 0.0091 |
| 10.55 to 11.87 | 0.0440 | 0.0307 | 0.0093 | 0.0004 | 0.0037 |
| 11.87 to 13.19 | 0.1081 | 0.0980 | 0.0074 | 0.0001 | 0.0027 |
| 13.19 to 14.51 | 0.0811 | 0.0526 | 0.0257 | 0.0000 | 0.0027 |
| 14.51 to 15.83 | 0.1351 | 0.1271 | 0.0068 | 0.0002 | 0.0011 |
| 15.83 to 17.15 | 0.0541 | 0.0230 | 0.0289 | 0.0001 | 0.0021 |
| 17.15 to 18.47 | 0.1366 | 0.1030 | 0.0328 | 0.0003 | 0.0004 |
| 18.47 to 19.79 | 0.1877 | 0.1380 | 0.0487 | 0.0005 | 0.0006 |
| 19.79 to 21.11 | 0.1351 | 0.1016 | 0.0321 | 0.0001 | 0.0013 |
| 22.43 to 23.75 | 0.0270 | 0.0252 | 0.0007 | 0.0000 | 0.0011 |
| 26.38 to 27.70 | 0.0124 | 0.0086 | 0.0037 | 0.0000 | 0.0000 |
| 27.70 to 29.02 | 0.0417 | 0.0304 | 0.0112 | 0.0000 | 0.0000 |
| 29.02 to 30.34 | 0.0270 | 0.0215 | 0.0055 | 0.0000 | 0.0000 |
| 30.34 to 31.66 | 0.1351 | 0.1059 | 0.0291 | 0.0001 | 0.0001 |
| 31.66 to 32.98 | 0.1081 | 0.0828 | 0.0252 | 0.0000 | 0.0001 |
| 32.98 to 34.30 | 0.0939 | 0.0563 | 0.0375 | 0.0000 | 0.0000 |
| 34.30 to 35.62 | 0.0953 | 0.0565 | 0.0388 | 0.0000 | 0.0000 |
| 35.62 to 36.94 | 0.0393 | 0.0232 | 0.0161 | 0.0000 | 0.0000 |
| 36.94 to 38.26 | 0.0418 | 0.0248 | 0.0171 | 0.0000 | 0.0000 |
| 38.26 to 39.58 | 0.0270 | 0.0153 | 0.0117 | 0.0000 | 0.0000 |

### Heat capacity and entropy

With x = hν/kT, a mode adds k·x²eˣ/(eˣ − 1)² to the heat capacity, k[x/(eˣ − 1) − ln(1 − e⁻ˣ)] to the entropy, and hν/2 + kT ln(1 − e⁻ˣ) to the free energy. These are averaged over the mesh, and given per atom. The mean square frequency is 336.40 THz², which corresponds to a Debye temperature of (h/k)·√(5⟨ν²⟩/3) = 1136 K.

| T (K) | Free energy (meV) | Energy (meV) | Entropy (k) | Cv (k) | Cv (J/(g K)) |
| --- | --- | --- | --- | --- | --- |
| 0 | 91.02 | 91.02 | 0.0000 | 0.0000 | 0.0000 |
| 30 | 90.96 | 91.16 | 0.0748 | 0.1695 | 0.0335 |
| 40 | 90.87 | 91.35 | 0.1383 | 0.2789 | 0.0551 |
| 50 | 90.72 | 91.64 | 0.2127 | 0.3919 | 0.0774 |
| 75 | 90.04 | 92.78 | 0.4234 | 0.6606 | 0.1305 |
| 100 | 88.89 | 94.46 | 0.6462 | 0.8925 | 0.1763 |
| 125 | 87.26 | 96.60 | 0.8671 | 1.0902 | 0.2154 |
| 150 | 85.16 | 99.14 | 1.0814 | 1.2618 | 0.2493 |
| 200 | 79.62 | 105.21 | 1.4852 | 1.5480 | 0.3058 |
| 250 | 72.41 | 112.40 | 1.8562 | 1.7785 | 0.3513 |
| 300 | 63.66 | 120.48 | 2.1978 | 1.9676 | 0.3887 |
| 350 | 53.51 | 129.30 | 2.5132 | 2.1235 | 0.4195 |
| 400 | 42.04 | 138.74 | 2.8054 | 2.2522 | 0.4449 |
| 450 | 29.36 | 148.68 | 3.0770 | 2.3582 | 0.4659 |
| 500 | 15.55 | 159.04 | 3.3301 | 2.4458 | 0.4832 |
| 600 | −15.16 | 180.72 | 3.7885 | 2.5786 | 0.5094 |
| 700 | −49.59 | 203.36 | 4.1934 | 2.6716 | 0.5278 |
| 800 | −87.31 | 226.69 | 4.5547 | 2.7382 | 0.5409 |
| 900 | −127.99 | 250.50 | 4.8802 | 2.7871 | 0.5506 |
| 1000 | −171.33 | 274.69 | 5.1759 | 2.8239 | 0.5579 |

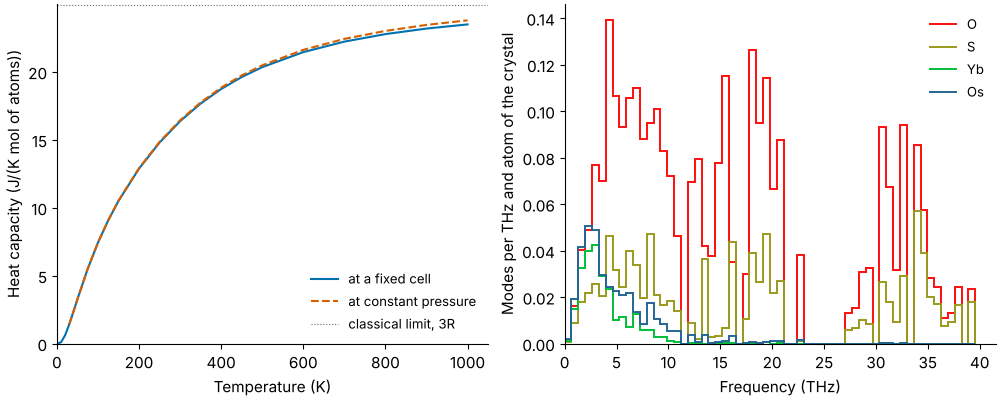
The lattice's heat capacity in S10 (left), and the density of the phonons from which it comes, divided among the elements by their shares of each mode's kinetic energy (right).

### Stiffness

The cell was strained by ±0.6% in each of the six Voigt directions, with shears as engineering strains, and its atoms were relaxed each time. x, y and z are the Cartesian axes in which the conventional cell's unit vectors are a = (1.000, −0.002, −0.003), b = (−0.237, 0.971, 0.015), c = (−0.085, −0.336, 0.938). Stresses are in GPa, and positive in tension.

| Strain | xx | yy | zz | yz | xz | xy | Energy (meV/atom) | Largest shift (Å) |
| --- | --- | --- | --- | --- | --- | --- | --- | --- |
| +xx | 0.604 | 0.175 | 0.144 | 0.054 | −0.070 | −0.128 | 0.158 | 0.025 |
| −xx | −0.616 | −0.181 | −0.149 | −0.052 | 0.071 | 0.127 | 0.160 | 0.026 |
| +yy | 0.175 | 0.558 | 0.186 | 0.157 | −0.014 | −0.037 | 0.146 | 0.028 |
| −yy | −0.180 | −0.559 | −0.192 | −0.157 | 0.013 | 0.034 | 0.146 | 0.028 |
| +zz | 0.145 | 0.186 | 0.350 | 0.096 | −0.019 | −0.014 | 0.092 | 0.033 |
| −zz | −0.147 | −0.193 | −0.358 | −0.092 | 0.015 | 0.009 | 0.094 | 0.034 |
| +yz | 0.054 | 0.157 | 0.095 | 0.195 | 0.005 | −0.033 | 0.052 | 0.020 |
| −yz | −0.053 | −0.158 | −0.094 | −0.192 | −0.005 | 0.032 | 0.051 | 0.020 |
| +xz | −0.070 | −0.013 | −0.017 | 0.005 | 0.197 | 0.034 | 0.052 | 0.016 |
| −xz | 0.071 | 0.013 | 0.017 | −0.005 | −0.197 | −0.035 | 0.052 | 0.016 |
| +xy | −0.129 | −0.036 | −0.013 | −0.032 | 0.035 | 0.239 | 0.063 | 0.014 |
| −xy | 0.126 | 0.035 | 0.010 | 0.033 | −0.034 | −0.237 | 0.063 | 0.014 |

Each column of the stiffness is the difference between two such stresses over 0.012. So C₁₁ = (0.604 − (−0.616))/0.012 = 101.7 GPa. Making the matrix symmetric and giving it the relaxed structure's symmetry changes no entry by more than 0.1 GPa.

| C (GPa) | xx | yy | zz | yz | xz | xy |
| --- | --- | --- | --- | --- | --- | --- |
| xx | 101.7 | 29.6 | 24.4 | 8.9 | −11.7 | −21.2 |
| yy | 29.6 | 93.1 | 31.5 | 26.2 | −2.2 | −5.9 |
| zz | 24.4 | 31.5 | 59.0 | 15.7 | −2.9 | −1.9 |
| yz | 8.9 | 26.2 | 15.7 | 32.3 | 0.8 | −5.4 |
| xz | −11.7 | −2.2 | −2.9 | 0.8 | 32.9 | 5.7 |
| xy | −21.2 | −5.9 | −1.9 | −5.4 | 5.7 | 39.7 |

Its least eigenvalue is 19.9 GPa, so it resists every strain. Its inverse is the compliance S, and one over the sum of S's upper left nine entries is the static bulk modulus under even pressure, 34.6 GPa.

### Grüneisen parameters

The force constants were calculated again in each of the twelve strained cells. A mode with eigenvector e and angular frequency ω then has γᵢ = −⟨e|∂D/∂εᵢ|e⟩/(2ω²) = −∂ln ω/∂εᵢ, where D is the dynamical matrix, and its volume parameter is the mean of γ along x, y and z. The optical modes at Γ are these. Modes within 0.005 THz share their mean. No separate long-range electric term is added to the phonons, so the splitting of longitudinal from transverse optical modes is missing at Γ and rough near it.

| Mode | THz | Mostly | γ xx | γ yy | γ zz | γ volume |
| --- | --- | --- | --- | --- | --- | --- |
| 4 | 1.80 | O 37% | 0.66 | −0.03 | −1.11 | −0.16 |
| 5 | 2.04 | O 34% | 0.94 | 0.52 | 1.07 | 0.84 |
| 6 | 2.23 | Os 42% | −0.08 | −0.41 | −0.53 | −0.34 |
| 7 | 2.34 | Yb 41% | −0.20 | 0.76 | −0.04 | 0.17 |
| 8 | 2.62 | O 39% | 1.02 | 0.61 | 0.04 | 0.56 |
| 9 | 2.68 | O 38% | 0.68 | −0.05 | 1.06 | 0.56 |
| 10 | 2.79 | O 37% | −0.02 | −1.92 | 0.53 | −0.47 |
| 11 | 2.89 | Yb 44% | 1.58 | 1.04 | 1.48 | 1.37 |
| 12 | 3.08 | Os 42% | −0.03 | −0.02 | 0.86 | 0.27 |
| 13 | 3.22 | O 43% | −0.42 | −0.43 | −0.19 | −0.35 |
| 14 | 3.22 | O 42% | −0.42 | −0.43 | −0.19 | −0.35 |
| 15 | 3.48 | O 51% | 0.20 | 0.94 | 0.36 | 0.50 |
| 16 | 3.78 | O 45% | −0.05 | 0.11 | 0.91 | 0.33 |
| 17 | 3.87 | O 70% | 0.53 | 0.49 | 1.20 | 0.74 |
| 18 | 3.94 | O 44% | 0.37 | 0.07 | 0.25 | 0.23 |
| 19 | 4.04 | O 41% | 1.23 | 0.35 | 0.73 | 0.77 |
| 20 | 4.21 | O 72% | 0.93 | 0.38 | 1.14 | 0.82 |
| 21 | 4.38 | O 71% | 1.78 | 0.87 | 0.79 | 1.15 |
| 22 | 4.46 | O 59% | 0.37 | −0.08 | 0.68 | 0.32 |
| 23 | 4.63 | O 44% | 0.79 | 0.38 | 1.25 | 0.81 |
| 24 | 4.71 | O 77% | 0.60 | 0.18 | 0.81 | 0.53 |
| 25 | 4.93 | O 70% | 1.23 | 0.48 | 1.08 | 0.93 |
| 26 | 5.16 | O 58% | 1.12 | 1.08 | 1.34 | 1.18 |
| 27 | 5.21 | O 62% | 0.95 | 0.44 | 0.46 | 0.62 |
| 28 | 5.34 | O 42% | 0.56 | 0.52 | 1.09 | 0.72 |
| 29 | 5.44 | O 63% | 1.40 | 0.51 | 1.30 | 1.07 |
| 30 | 5.66 | O 65% | 1.15 | 0.48 | 1.17 | 0.93 |
| 31 | 5.95 | O 73% | 0.63 | 0.73 | 0.98 | 0.78 |
| 32 | 6.13 | O 61% | 0.79 | 1.10 | 1.64 | 1.18 |
| 33 | 6.30 | O 52% | 0.51 | 0.59 | 1.18 | 0.76 |
| 34 | 6.45 | O 67% | 0.93 | 0.77 | 1.42 | 1.04 |
| 35 | 6.53 | O 57% | 1.03 | 1.67 | 1.25 | 1.32 |
| 36 | 6.79 | O 49% | 0.16 | 0.11 | 1.07 | 0.45 |
| 37 | 6.95 | O 77% | 1.00 | 1.87 | 0.87 | 1.25 |
| 38 | 7.06 | O 67% | 1.43 | 0.43 | 0.67 | 0.85 |
| 39 | 7.16 | O 68% | 1.10 | 1.67 | 0.84 | 1.21 |
| 40 | 7.38 | O 71% | 0.80 | 0.91 | 0.61 | 0.77 |
| 41 | 7.45 | O 72% | 0.59 | 0.66 | 0.84 | 0.70 |
| 42 | 7.83 | O 80% | 0.69 | 0.20 | 0.61 | 0.50 |
| 43 | 7.97 | O 66% | 0.66 | 0.52 | 0.28 | 0.49 |
| 44 | 8.14 | O 58% | 0.48 | 0.97 | 0.50 | 0.65 |
| 45 | 8.23 | S 51% | 0.81 | 0.78 | 0.59 | 0.73 |
| 46 | 8.45 | O 67% | 0.76 | 0.27 | 0.66 | 0.56 |
| 47 | 8.68 | O 66% | 0.59 | 0.78 | 0.32 | 0.56 |
| 48 | 8.99 | O 78% | 0.91 | 0.52 | 0.89 | 0.77 |
| 49 | 9.09 | O 81% | 0.44 | 1.18 | 0.88 | 0.83 |
| 50 | 9.33 | O 79% | 0.88 | 0.50 | 0.74 | 0.71 |
| 51 | 9.44 | O 73% | 0.66 | 0.96 | 0.45 | 0.69 |
| 52 | 9.59 | O 74% | 0.44 | 0.80 | 0.47 | 0.57 |
| 53 | 9.92 | O 81% | 0.76 | 0.58 | 0.41 | 0.58 |
| 54 | 10.19 | O 69% | 1.39 | 0.81 | 0.64 | 0.95 |
| 55 | 10.55 | O 79% | 0.55 | 0.72 | 0.74 | 0.67 |
| 56 | 10.82 | O 60% | 0.52 | 0.29 | −0.07 | 0.25 |
| 57 | 11.91 | O 73% | 0.57 | 1.65 | 0.80 | 1.01 |
| 58 | 12.26 | O 98% | 0.28 | 0.64 | 0.13 | 0.35 |
| 59 | 12.63 | O 98% | −0.23 | −0.18 | −0.39 | −0.27 |
| 60 | 13.01 | O 94% | −0.08 | 0.28 | 0.23 | 0.15 |
| 61 | 13.30 | S 81% | 0.08 | 0.28 | −0.38 | −0.01 |
| 62 | 13.64 | O 93% | 0.76 | 0.31 | 0.38 | 0.48 |
| 63 | 14.41 | O 92% | 0.24 | 0.39 | 0.31 | 0.31 |
| 64 | 15.08 | O 95% | 0.69 | 0.27 | 0.83 | 0.60 |
| 65 | 15.10 | O 95% | 0.36 | 0.25 | 0.19 | 0.27 |
| 66 | 15.22 | O 95% | 0.45 | 0.11 | 0.30 | 0.29 |
| 67 | 15.42 | O 95% | 0.73 | 0.03 | 0.19 | 0.31 |
| 68 | 15.67 | O 90% | 0.42 | 0.58 | 0.39 | 0.46 |
| 69 | 16.25 | O 67% | 0.02 | 0.13 | 0.28 | 0.14 |
| 70 | 16.43 | S 76% | 0.17 | 0.56 | 0.26 | 0.33 |
| 71 | 17.71 | O 74% | −0.11 | −0.03 | −0.30 | −0.15 |
| 72 | 17.98 | O 84% | 0.26 | 0.47 | 0.24 | 0.32 |
| 73 | 18.18 | O 75% | 0.16 | 0.25 | 0.22 | 0.21 |
| 74 | 18.21 | O 71% | −0.02 | 0.11 | 0.18 | 0.09 |
| 75 | 18.45 | O 72% | 0.18 | 0.28 | 0.12 | 0.19 |
| 76 | 18.49 | O 73% | 0.24 | 0.35 | 0.18 | 0.26 |
| 77 | 18.72 | O 81% | 0.27 | 0.16 | 0.04 | 0.16 |
| 78 | 18.75 | O 79% | 0.07 | 0.08 | 0.14 | 0.09 |
| 79 | 19.13 | O 75% | 0.36 | 0.22 | 0.12 | 0.24 |
| 80 | 19.25 | O 71% | 0.22 | 0.21 | 0.08 | 0.17 |
| 81 | 19.44 | O 57% | 0.12 | 0.14 | 0.12 | 0.13 |
| 82 | 19.74 | O 78% | 0.27 | 0.13 | 0.05 | 0.15 |
| 83 | 19.98 | O 76% | 0.13 | 0.37 | 0.15 | 0.21 |
| 84 | 20.33 | O 73% | 0.09 | 0.07 | 0.26 | 0.14 |
| 85 | 20.39 | O 76% | 0.09 | 0.10 | 0.15 | 0.11 |
| 86 | 20.63 | O 75% | 0.44 | 0.26 | 0.20 | 0.30 |
| 87 | 20.82 | O 75% | 0.51 | 0.19 | 0.10 | 0.26 |
| 88 | 22.84 | O 93% | 0.95 | 0.45 | −0.22 | 0.39 |
| 89 | 27.63 | O 70% | 0.31 | 0.57 | 0.00 | 0.30 |
| 90 | 28.73 | O 74% | −0.44 | −0.52 | 0.00 | −0.32 |
| 91 | 29.37 | O 79% | 0.67 | 0.03 | −0.04 | 0.22 |
| 92 | 30.63 | O 75% | 0.19 | −0.12 | 0.08 | 0.05 |
| 93 | 30.78 | O 80% | 0.16 | 0.27 | 0.13 | 0.19 |
| 94 | 30.95 | O 79% | 0.13 | 0.31 | 0.14 | 0.19 |
| 95 | 31.45 | O 79% | 0.21 | 0.16 | 0.04 | 0.14 |
| 96 | 31.56 | O 80% | 0.24 | 0.11 | 0.04 | 0.13 |
| 97 | 32.05 | O 78% | 0.24 | 0.16 | 0.04 | 0.14 |
| 98 | 32.39 | O 85% | −0.05 | 0.19 | 0.20 | 0.11 |
| 99 | 32.68 | O 73% | 0.14 | −0.04 | 0.01 | 0.04 |
| 100 | 32.79 | O 69% | 0.11 | 0.02 | 0.01 | 0.05 |
| 101 | 33.74 | O 62% | 0.19 | 0.30 | 0.48 | 0.33 |
| 102 | 33.87 | O 59% | 0.23 | 0.36 | 0.26 | 0.28 |
| 103 | 33.96 | O 59% | 0.23 | 0.33 | 0.20 | 0.26 |
| 104 | 34.16 | O 59% | 0.25 | 0.23 | 0.16 | 0.21 |
| 105 | 34.55 | O 61% | 0.28 | 0.22 | 0.07 | 0.19 |
| 106 | 34.98 | O 56% | 0.07 | 0.29 | 0.22 | 0.20 |
| 107 | 35.30 | O 60% | 0.33 | 0.34 | 0.17 | 0.28 |
| 108 | 36.00 | O 58% | 0.28 | 0.20 | 0.15 | 0.21 |
| 109 | 36.27 | O 60% | 0.23 | 0.28 | 0.14 | 0.22 |
| 110 | 38.14 | O 59% | 0.15 | 0.20 | 0.18 | 0.18 |
| 111 | 39.44 | O 57% | 0.00 | 0.18 | −0.20 | −0.01 |

Over the whole mesh, with the branches numbered by frequency at each wave vector:

| Branch | Range (THz) | Mean γ | Its standard deviation | Heat capacity at 300 K (k) | Mostly |
| --- | --- | --- | --- | --- | --- |
| 1 | 0.22 to 1.37 | −0.19 | 0.67 | 0.998 | Os 31% |
| 2 | 0.28 to 1.49 | −0.09 | 0.73 | 0.997 | Os 34% |
| 3 | 0.48 to 1.70 | 0.19 | 0.83 | 0.995 | Os 31% |
| 4 | 1.54 to 1.94 | 0.10 | 0.72 | 0.994 | O 32% |
| 5 | 1.73 to 2.09 | 0.10 | 0.53 | 0.992 | Os 35% |
| 6 | 1.95 to 2.24 | 0.29 | 0.58 | 0.991 | Os 34% |
| 7 | 2.12 to 2.45 | 0.23 | 0.55 | 0.989 | Os 34% |
| 8 | 2.28 to 2.61 | 0.73 | 0.70 | 0.987 | O 31% |
| 9 | 2.45 to 2.75 | 0.44 | 0.69 | 0.986 | O 33% |
| 10 | 2.67 to 2.87 | 0.26 | 0.46 | 0.984 | O 37% |
| 11 | 2.77 to 3.03 | 0.40 | 0.41 | 0.982 | O 38% |
| 12 | 2.91 to 3.13 | 0.18 | 0.45 | 0.981 | O 40% |
| 13 | 3.06 to 3.30 | −0.05 | 0.50 | 0.979 | O 44% |
| 14 | 3.19 to 3.46 | 0.44 | 0.38 | 0.977 | O 41% |
| 15 | 3.31 to 3.64 | 0.59 | 0.34 | 0.975 | O 43% |
| 16 | 3.51 to 3.81 | 0.33 | 0.19 | 0.972 | O 46% |
| 17 | 3.67 to 4.01 | 0.31 | 0.28 | 0.969 | O 54% |
| 18 | 3.86 to 4.14 | 0.38 | 0.21 | 0.966 | O 57% |
| 19 | 4.03 to 4.21 | 0.48 | 0.20 | 0.965 | O 59% |
| 20 | 4.12 to 4.37 | 0.80 | 0.21 | 0.963 | O 60% |
| 21 | 4.26 to 4.45 | 0.76 | 0.19 | 0.960 | O 61% |
| 22 | 4.38 to 4.56 | 0.75 | 0.20 | 0.959 | O 62% |
| 23 | 4.51 to 4.68 | 0.61 | 0.15 | 0.956 | O 57% |
| 24 | 4.67 to 4.93 | 0.58 | 0.18 | 0.953 | O 64% |
| 25 | 4.82 to 5.07 | 0.97 | 0.29 | 0.949 | O 59% |
| 26 | 5.03 to 5.22 | 0.98 | 0.26 | 0.946 | O 63% |
| 27 | 5.13 to 5.30 | 0.89 | 0.23 | 0.944 | O 65% |
| 28 | 5.28 to 5.44 | 0.88 | 0.21 | 0.941 | O 62% |
| 29 | 5.41 to 5.60 | 0.99 | 0.21 | 0.938 | O 57% |
| 30 | 5.60 to 5.80 | 0.94 | 0.15 | 0.933 | O 63% |
| 31 | 5.87 to 5.97 | 0.83 | 0.10 | 0.928 | O 70% |
| 32 | 5.94 to 6.16 | 0.93 | 0.15 | 0.925 | O 59% |
| 33 | 6.10 to 6.45 | 0.87 | 0.11 | 0.920 | O 60% |
| 34 | 6.22 to 6.51 | 1.02 | 0.13 | 0.918 | O 60% |
| 35 | 6.49 to 6.63 | 1.27 | 0.13 | 0.913 | O 60% |
| 36 | 6.73 to 6.88 | 0.97 | 0.20 | 0.907 | O 65% |
| 37 | 6.85 to 7.01 | 0.93 | 0.23 | 0.904 | O 62% |
| 38 | 6.91 to 7.12 | 0.84 | 0.25 | 0.901 | O 63% |
| 39 | 7.09 to 7.28 | 0.94 | 0.13 | 0.897 | O 70% |
| 40 | 7.25 to 7.49 | 0.74 | 0.10 | 0.891 | O 71% |
| 41 | 7.44 to 7.72 | 0.64 | 0.06 | 0.886 | O 72% |
| 42 | 7.75 to 7.93 | 0.61 | 0.05 | 0.879 | O 74% |
| 43 | 7.95 to 8.04 | 0.46 | 0.12 | 0.874 | O 61% |
| 44 | 8.08 to 8.21 | 0.61 | 0.10 | 0.869 | O 50% |
| 45 | 8.18 to 8.35 | 0.72 | 0.08 | 0.866 | O 50% |
| 46 | 8.40 to 8.53 | 0.56 | 0.02 | 0.860 | O 69% |
| 47 | 8.68 to 8.97 | 0.66 | 0.05 | 0.849 | O 69% |
| 48 | 8.94 to 9.07 | 0.77 | 0.06 | 0.843 | O 79% |
| 49 | 9.02 to 9.18 | 0.81 | 0.07 | 0.840 | O 75% |
| 50 | 9.17 to 9.34 | 0.64 | 0.06 | 0.836 | O 79% |
| 51 | 9.34 to 9.45 | 0.78 | 0.06 | 0.831 | O 74% |
| 52 | 9.54 to 9.64 | 0.56 | 0.03 | 0.825 | O 73% |
| 53 | 9.90 to 10.02 | 0.58 | 0.02 | 0.813 | O 75% |
| 54 | 10.17 to 10.23 | 0.91 | 0.04 | 0.805 | O 71% |
| 55 | 10.53 to 10.62 | 0.65 | 0.04 | 0.792 | O 78% |
| 56 | 10.69 to 10.82 | 0.26 | 0.05 | 0.786 | O 65% |
| 57 | 11.91 to 12.05 | 1.06 | 0.02 | 0.742 | O 70% |
| 58 | 12.24 to 12.27 | 0.35 | 0.01 | 0.733 | O 99% |
| 59 | 12.60 to 12.63 | −0.27 | 0.01 | 0.720 | O 98% |
| 60 | 12.99 to 13.03 | 0.17 | 0.01 | 0.705 | O 96% |
| 61 | 13.30 to 13.52 | 0.00 | 0.01 | 0.691 | S 83% |
| 62 | 13.60 to 13.64 | 0.48 | 0.01 | 0.683 | O 92% |
| 63 | 14.38 to 14.41 | 0.31 | 0.00 | 0.654 | O 92% |
| 64 | 14.98 to 15.07 | 0.47 | 0.05 | 0.632 | O 96% |
| 65 | 15.08 to 15.17 | 0.38 | 0.08 | 0.628 | O 95% |
| 66 | 15.20 to 15.28 | 0.28 | 0.03 | 0.623 | O 95% |
| 67 | 15.36 to 15.44 | 0.32 | 0.01 | 0.618 | O 95% |
| 68 | 15.67 to 15.74 | 0.48 | 0.01 | 0.606 | O 90% |
| 69 | 16.22 to 16.26 | 0.16 | 0.01 | 0.586 | O 58% |
| 70 | 16.33 to 16.44 | 0.29 | 0.01 | 0.581 | S 67% |
| 71 | 17.70 to 17.72 | −0.16 | 0.01 | 0.533 | O 73% |
| 72 | 17.99 to 18.04 | 0.34 | 0.02 | 0.522 | O 84% |
| 73 | 18.17 to 18.24 | 0.17 | 0.04 | 0.516 | O 74% |
| 74 | 18.21 to 18.26 | 0.15 | 0.04 | 0.515 | O 74% |
| 75 | 18.36 to 18.45 | 0.17 | 0.03 | 0.508 | O 72% |
| 76 | 18.46 to 18.53 | 0.27 | 0.02 | 0.505 | O 73% |
| 77 | 18.72 to 18.75 | 0.15 | 0.01 | 0.497 | O 81% |
| 78 | 18.74 to 18.79 | 0.11 | 0.01 | 0.496 | O 80% |
| 79 | 19.13 to 19.15 | 0.23 | 0.01 | 0.483 | O 75% |
| 80 | 19.16 to 19.28 | 0.16 | 0.02 | 0.480 | O 69% |
| 81 | 19.33 to 19.47 | 0.14 | 0.01 | 0.474 | O 59% |
| 82 | 19.71 to 19.78 | 0.16 | 0.00 | 0.463 | O 78% |
| 83 | 19.94 to 20.01 | 0.22 | 0.01 | 0.455 | O 76% |
| 84 | 20.25 to 20.35 | 0.16 | 0.02 | 0.444 | O 73% |
| 85 | 20.40 to 20.52 | 0.10 | 0.02 | 0.438 | O 76% |
| 86 | 20.63 to 20.74 | 0.27 | 0.03 | 0.431 | O 75% |
| 87 | 20.75 to 20.83 | 0.29 | 0.03 | 0.427 | O 76% |
| 88 | 22.78 to 22.85 | 0.38 | 0.01 | 0.365 | O 93% |
| 89 | 27.60 to 27.83 | 0.30 | 0.00 | 0.239 | O 70% |
| 90 | 28.67 to 28.76 | −0.30 | 0.01 | 0.218 | O 75% |
| 91 | 29.36 to 29.45 | 0.21 | 0.01 | 0.204 | O 80% |
| 92 | 30.62 to 30.70 | 0.07 | 0.01 | 0.181 | O 76% |
| 93 | 30.74 to 30.85 | 0.19 | 0.02 | 0.179 | O 79% |
| 94 | 30.90 to 31.03 | 0.17 | 0.01 | 0.176 | O 79% |
| 95 | 31.37 to 31.47 | 0.14 | 0.01 | 0.168 | O 79% |
| 96 | 31.50 to 31.66 | 0.12 | 0.02 | 0.165 | O 79% |
| 97 | 32.00 to 32.08 | 0.14 | 0.01 | 0.158 | O 77% |
| 98 | 32.40 to 32.47 | 0.11 | 0.00 | 0.152 | O 86% |
| 99 | 32.64 to 32.73 | 0.05 | 0.02 | 0.148 | O 72% |
| 100 | 32.71 to 32.84 | 0.05 | 0.02 | 0.147 | O 71% |
| 101 | 33.64 to 33.85 | 0.31 | 0.01 | 0.133 | O 63% |
| 102 | 33.81 to 34.00 | 0.26 | 0.01 | 0.131 | O 59% |
| 103 | 33.96 to 34.19 | 0.25 | 0.02 | 0.129 | O 59% |
| 104 | 34.15 to 34.50 | 0.21 | 0.02 | 0.126 | O 59% |
| 105 | 34.51 to 34.80 | 0.19 | 0.02 | 0.121 | O 60% |
| 106 | 34.77 to 35.00 | 0.20 | 0.02 | 0.118 | O 59% |
| 107 | 35.08 to 35.53 | 0.25 | 0.03 | 0.114 | O 59% |
| 108 | 35.89 to 36.17 | 0.27 | 0.04 | 0.105 | O 59% |
| 109 | 36.33 to 37.12 | 0.20 | 0.03 | 0.096 | O 59% |
| 110 | 37.81 to 38.13 | 0.17 | 0.01 | 0.086 | O 60% |
| 111 | 39.44 to 39.57 | 0.00 | 0.00 | 0.072 | O 57% |

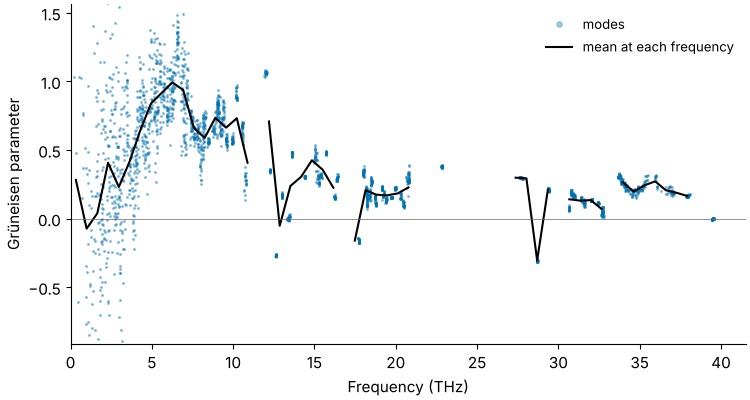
The volume Grüneisen parameters of 2,500 modes of S10 picked at random from the mesh, of which 27 lie outside the plot. A positive one softens as the crystal swells. Modes with a negative one hold 9.3% of the heat capacity at 300 K.

### Expansion to first order

Warming at a fixed cell builds up a thermal pressure, positive in compression, whose slope with temperature is Σ c·γᵢ/V over the modes, where c is a mode's heat capacity. Letting the cell yield turns that into α = S·Σ c·γ/V. At 300 K, Cv = 1.9676 k per atom and V = 13.820 Å³ per atom, so Cv/V = 1.9656 MPa/K.

| Direction | γ, weighted by heat capacity | Thermal pressure's slope (MPa/K) | α (10⁻⁶/K) |
| --- | --- | --- | --- |
| xx | 0.525 | 1.031 | 7.23 |
| yy | 0.414 | 0.813 | 4.08 |
| zz | 0.536 | 1.054 | 15.10 |
| yz | 0.050 | 0.099 | −8.53 |
| xz | −0.074 | −0.146 | −1.13 |
| xy | 0.039 | 0.076 | 6.12 |

The first three add up to a volume coefficient of 26.4×10⁻⁶/K, and the shears are engineering strains. The tensor's principal values are 1.3, 8.3, 16.8×10⁻⁶/K. Zero-point motion alone swells the static cell by 0.65% in volume. The heat capacity at constant pressure adds T·V·α·C·α, which is 0.0080 k per atom at 300 K.

| T (K) | γ = αBV/Cv | α along a (10⁻⁶/K) | along b | along c | α volume | Volume over the static one (%) | Cp (J/(K mol of atoms)) |
| --- | --- | --- | --- | --- | --- | --- | --- |
| 30 | 0.534 | 0.63 | −0.01 | 2.58 | 2.61 | 0.657 | 1.409 |
| 40 | 0.527 | 1.16 | −0.19 | 3.84 | 4.25 | 0.660 | 2.319 |
| 50 | 0.536 | 1.71 | −0.32 | 5.14 | 6.06 | 0.665 | 3.259 |
| 75 | 0.560 | 2.99 | −0.26 | 8.24 | 10.69 | 0.686 | 5.496 |
| 100 | 0.566 | 3.99 | 0.14 | 10.67 | 14.60 | 0.718 | 7.428 |
| 125 | 0.559 | 4.75 | 0.62 | 12.42 | 17.60 | 0.759 | 9.078 |
| 150 | 0.546 | 5.34 | 1.08 | 13.68 | 19.89 | 0.806 | 10.511 |
| 200 | 0.515 | 6.19 | 1.81 | 15.28 | 23.03 | 0.913 | 12.904 |
| 250 | 0.487 | 6.78 | 2.34 | 16.19 | 25.04 | 1.034 | 14.837 |
| 300 | 0.465 | 7.22 | 2.74 | 16.76 | 26.41 | 1.163 | 16.425 |
| 350 | 0.447 | 7.54 | 3.04 | 17.13 | 27.40 | 1.297 | 17.739 |
| 400 | 0.433 | 7.79 | 3.28 | 17.38 | 28.14 | 1.436 | 18.825 |
| 450 | 0.421 | 7.99 | 3.47 | 17.57 | 28.71 | 1.579 | 19.724 |
| 500 | 0.413 | 8.15 | 3.62 | 17.70 | 29.15 | 1.723 | 20.469 |
| 600 | 0.400 | 8.38 | 3.85 | 17.89 | 29.78 | 2.018 | 21.608 |
| 700 | 0.391 | 8.53 | 4.00 | 18.00 | 30.21 | 2.318 | 22.414 |
| 800 | 0.386 | 8.64 | 4.11 | 18.08 | 30.50 | 2.622 | 23.001 |
| 900 | 0.382 | 8.72 | 4.20 | 18.14 | 30.71 | 2.928 | 23.441 |
| 1000 | 0.378 | 8.77 | 4.26 | 18.17 | 30.87 | 3.236 | 23.780 |

Under 30 K the mesh is too coarse for the few modes that count.

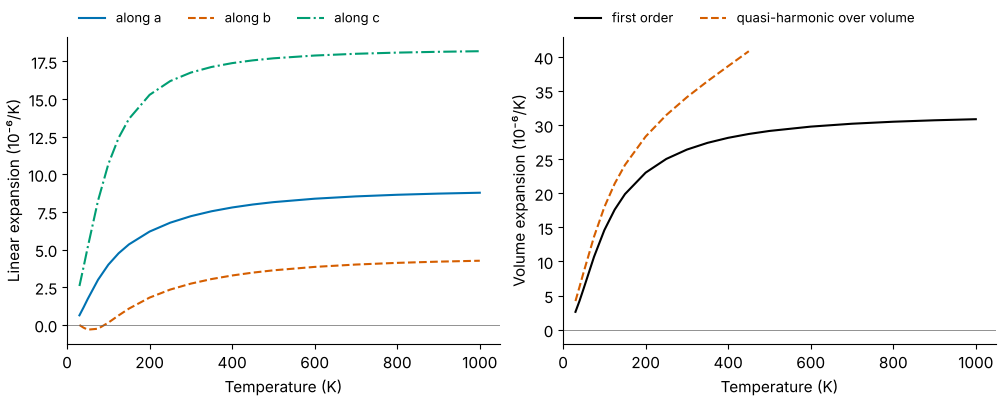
The coefficients of thermal expansion of S10, along the conventional cell's axes to first order (left) and of its volume (right). The quasi-harmonic curve ends where its least free energy leaves the volumes in the fit, or at 1,000 K.

### The quasi-harmonic approximation over volume

At each of these volumes the cell's shape and the atoms were relaxed in the static potential, and the phonons were calculated again. Energies are in meV per atom, the static one being measured from the static minimum.

| Change (%) | Volume (Å³/atom) | Static energy | Static pressure (GPa) | Lowest mode (THz) | Mean (THz) | Phonons' free energy at 0 K | 300 K | 600 K | 900 K | In the fit |
| --- | --- | --- | --- | --- | --- | --- | --- | --- | --- | --- |
| −3.5 | 13.336 | 2.00 | 1.379 | 0.23 | 14.787 | 91.73 | 64.81 | −13.21 | −125.17 | yes |
| −2.0 | 13.544 | 0.63 | 0.748 | 0.22 | 14.736 | 91.42 | 64.32 | −14.04 | −126.36 | yes |
| −1.0 | 13.682 | 0.15 | 0.360 | 0.21 | 14.704 | 91.21 | 63.99 | −14.60 | −127.17 | yes |
| 0.0 | 13.820 | 0.00 | 0.000 | 0.22 | 14.672 | 91.02 | 63.66 | −15.16 | −127.99 | yes |
| 1.0 | 13.958 | 0.15 | −0.332 | 0.21 | 14.641 | 90.82 | 63.30 | −15.80 | −128.91 | yes |
| 2.0 | 14.096 | 0.56 | −0.631 | 0.20 | 14.611 | 90.64 | 62.92 | −16.48 | −129.91 | yes |
| 3.5 | 14.304 | 1.42 | −0.430 | 0.19 | 14.615 | 90.66 | 62.50 | −17.39 | −131.29 | no |
| 5.0 | 14.511 | 2.21 | −0.803 | 0.18 | 14.582 | 90.46 | 62.30 | −17.68 | −131.70 | no |
| 7.0 | 14.787 | 4.04 | −1.310 | 0.18 | 14.533 | 90.16 | 61.90 | −18.32 | −132.61 | no |
| 9.5 | 15.133 | 7.52 | −1.919 | 0.17 | 14.468 | 89.75 | 61.30 | −19.30 | −134.00 | no |

Modes that are imaginary or under 0.1 THz are left out of the sums, and take their entropy with them. So the fit uses the longest run of volumes round the static one in which a real lowest mode keeps a third of its frequency, the share that is left out changes by under 0.05%, the cell relaxed, and the results lie on smooth curves.

The static energy is fitted by a third-order Birch–Murnaghan curve, which gives the calculated pressures within 0.01 GPa, and the phonons' free energy by a parabola, which misses it at 300 K by at most 0.011 meV per atom. Their sum F is least at the equilibrium volume. There B = V·∂²F/∂V², α = (∂s/∂V)/B with s the entropy, and Cp = Cv + T·V·B·α².

| T (K) | Volume (Å³/atom) | B (GPa) | α volume (10⁻⁶/K) | The same to first order | Cp (J/(K mol of atoms)) |
| --- | --- | --- | --- | --- | --- |
| 0 | 13.9115 | 33.5 | 0.0 | 0.0 | 0.000 |
| 50 | 13.9138 | 33.3 | 8.5 | 6.1 | 3.280 |
| 75 | 13.9178 | 33.1 | 13.6 | 10.7 | 5.524 |
| 100 | 13.9233 | 32.8 | 18.0 | 14.6 | 7.460 |
| 125 | 13.9302 | 32.4 | 21.4 | 17.6 | 9.110 |
| 150 | 13.9381 | 32.1 | 24.2 | 19.9 | 10.544 |
| 200 | 13.9566 | 31.4 | 28.3 | 23.0 | 12.940 |
| 250 | 13.9775 | 30.7 | 31.5 | 25.0 | 14.877 |
| 300 | 14.0005 | 30.0 | 34.1 | 26.4 | 16.473 |
| 350 | 14.0252 | 29.3 | 36.4 | 27.4 | 17.795 |
| 400 | 14.0514 | 28.5 | 38.7 | 28.1 | 18.893 |
| 450 | 14.0795 | 27.8 | 40.8 | 28.7 | 19.807 |

By 500 K the least free energy has left the volumes in the fit, and no value is given.

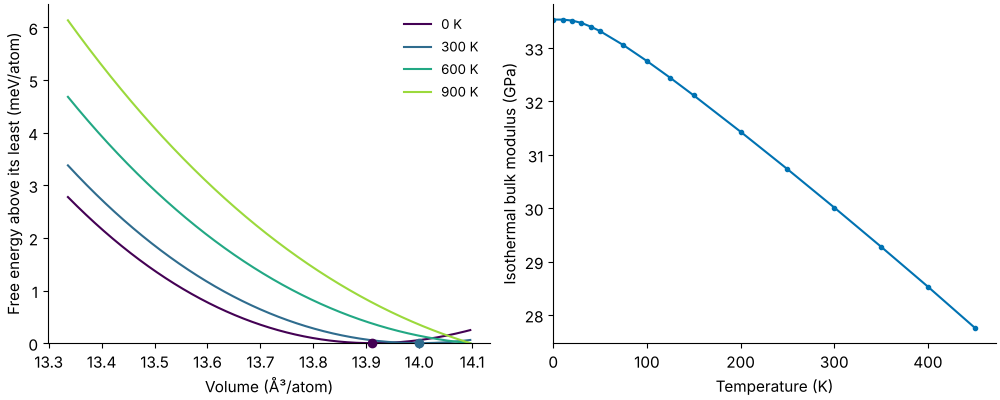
The fitted quasi-harmonic free energy of S10 against volume, each curve measured from its own lowest value, with a dot on each minimum that lies inside the range (left). The bulk modulus is the curvature at the minimum (right).

### Error bars

The first-order calculation was repeated with a supercell of 1221 atoms, a mesh of 6×6×6 and strains of ±1.0%. Its lowest mode is 0.32 THz. At 300 K the two runs give the following.

| Run | α along a (10⁻⁶/K) | along b | along c | α volume | γ = αBV/Cv | Static B (GPa) | Cp (J/(K mol of atoms)) | Entropy (J/(K mol of atoms)) |
| --- | --- | --- | --- | --- | --- | --- | --- | --- |
| Main | 7.22 | 2.74 | 16.76 | 26.41 | 0.46 | 34.59 | 16.43 | 18.27 |
| Repeated | 7.32 | 2.70 | 16.97 | 26.63 | 0.47 | 34.55 | 16.43 | 18.27 |

The fit over volume was repeated without an outer volume.

| Fit | B (GPa) | α volume (10⁻⁶/K) |
| --- | --- | --- |
| All volumes | 30.01 | 34.10 |
| Without the smallest | 28.59 | 37.14 |

The potential was tested against r²SCAN+rVV10 (with 1 of the cell's spins up and 2 down, and U = 1.40 eV on Os and 5.70 eV on Yb, from the calculation of U) in a cell of 37 atoms of S10, at rest and with every atom moved at random by about 0.06 Å along each axis, one way and then the opposite way. The part of the forces that changes sign is harmonic, and the part that keeps its sign is anharmonic.

| Part | DFT's rms force (eV/Å) | The potential's over DFT's, by least squares | Rms miss |
| --- | --- | --- | --- |
| Harmonic | 2.7350 | 1.01 | 5% |
| Anharmonic | 0.8505 | 1.01 | 6% |

Scaling each set of constants to match DFT gives a further row. The expansion goes as the cubic constants over the square of the harmonic ones, γ as their plain ratio, B as the harmonic ones, and the entropy as −1.5R times their logarithm.

| Value | Source | Arithmetic | Change |
| --- | --- | --- | --- |
| Volume expansion, first order (10⁻⁶/K) | supercell, mesh and strain | 26.63 − 26.41 | 0.22 |
| Volume expansion, first order (10⁻⁶/K) | the two theories | 34.10 − 26.41 | 7.69 |
| Volume expansion, first order (10⁻⁶/K) | the overall force ratio to DFT | 26.41 × (1.01²/1.01 − 1) | 0.26 |
| Volume expansion, quasi-harmonic over volume (10⁻⁶/K) | the two theories | 26.41 − 34.10 | −7.69 |
| Volume expansion, quasi-harmonic over volume (10⁻⁶/K) | the fit's range | 37.14 − 34.10 | 3.04 |
| Volume expansion, quasi-harmonic over volume (10⁻⁶/K) | the overall force ratio to DFT | 34.10 × (1.01²/1.01 − 1) | 0.34 |
| Grüneisen parameter, αBV/Cv | supercell, mesh and strain | 0.47 − 0.46 | 0.01 |
| Grüneisen parameter, αBV/Cv | the two theories | 7.69 × 0.0176, which is BV/Cv in 10⁶ K | 0.14 |
| Grüneisen parameter, αBV/Cv | the overall force ratio to DFT | 0.46 × (1.01/1.01 − 1) | 0.00 |
| Cp (J/(K mol of atoms)) | supercell, mesh and strain | 16.43 − 16.43 | 0.00 |
| Cp (J/(K mol of atoms)) | the expansion's bar | 2 × 7.70/26.41 × 0.07, which is Cp − Cv | 0.04 |
| Vibrational entropy (J/(K mol of atoms)) | supercell, mesh and strain | 18.27 − 18.27 | 0.00 |
| Vibrational entropy (J/(K mol of atoms)) | the overall force ratio to DFT | 1.5R × ln 1.01 | 0.12 |
| Static bulk modulus (GPa) | supercell, mesh and strain | 34.55 − 34.59 | −0.04 |
| Static bulk modulus (GPa) | the overall force ratio to DFT | 34.59 × (1/1.01 − 1) | −0.34 |
| Bulk modulus, quasi-harmonic over volume (GPa) | the fit's range | 28.59 − 30.01 | −1.42 |
| Bulk modulus, quasi-harmonic over volume (GPa) | the overall force ratio to DFT | 30.01 × (1/1.01 − 1) | −0.30 |

A value's bar is the root of the sum of the squares of its changes, and at least one in the last place that is printed.

## The polymorph's values

| At 300 K | Value | Error bar | The bar covers |
| --- | --- | --- | --- |
| Volume expansion, first order (10⁻⁶/K) | 26.4 | ±7.7 | supercell, mesh and strain; the two theories; the overall force ratio to DFT |
| Volume expansion, quasi-harmonic over volume (10⁻⁶/K) | 34.1 | ±8.3 | the two theories; the fit's range; the overall force ratio to DFT |
| Grüneisen parameter, αBV/Cv | 0.46 | ±0.14 | supercell, mesh and strain; the two theories; the overall force ratio to DFT |
| Cp (J/(K mol of atoms)) | 16.43 | ±0.04 | supercell, mesh and strain; the expansion's bar |
| Vibrational entropy (J/(K mol of atoms)) | 18.27 | ±0.12 | supercell, mesh and strain; the overall force ratio to DFT |
| Static bulk modulus (GPa) | 34.6 | ±0.3 | supercell, mesh and strain; the overall force ratio to DFT |
| Bulk modulus, quasi-harmonic over volume (GPa) | 30.0 | ±1.5 | the fit's range; the overall force ratio to DFT |
| Cp (J/(g K)) | 0.390 | ±0.001 | supercell, mesh and strain; the expansion's bar |
| Debye temperature of the hot limit, from the mean square frequency (K) | 1136 | not calculated | nothing |

The linear expansion of S10 at 300 K, to first order and in 10⁻⁶/K, is:

| Run | Along a | Along b | Along c | Least principal value | Middle | Greatest |
| --- | --- | --- | --- | --- | --- | --- |
| Main | 7.2 | 2.7 | 16.8 | 1.3 | 8.3 | 16.8 |
| Repeated with other settings | 7.3 | 2.7 | 17.0 | 1.2 | 8.4 | 17.0 |

No bar covers anharmonicity beyond the quasi-harmonic level or the functional's error. The test against DFT enters only as overall ratios of the forces in a fixed cell, and strains nothing, so the potential's error can be far over these bars, most of all in the bulk modulus. The potential has no spins, so magnetic order, its heat capacity and its coupling to the lattice are left out. No separate long-range electric term is added to the phonons, so the splitting of longitudinal from transverse optical modes is missing at Γ and rough near it. Values above room temperature assume that the phase survives. The electrons' heat capacity is left out.


Relaxed in the learned potential, S10 has the same structure as S4, with no atom over 0.01 Å from its counterpart. So these values
  are that one structure's, and can't tell those polymorphs apart.

The route over volume fits a parabola to the phonons' free energy and entropy. On the same volumes, other polynomials give:
| T (K) | Fit | Volume expansion (10⁻⁶/K) | Bulk modulus (GPa) |
| --- | --- | --- | --- |
| 300 | Parabola, as above | 34.1 | 30.0 |
| 300 | Cubic | 39.6 | 27.3 |
| 300 | Quartic | 39.1 | 27.6 |
| 400 | Parabola, as above | 38.7 | 28.5 |
| 400 | Cubic | 50.6 | 23.9 |
| 400 | Quartic | 49.2 | 24.5 |
So these quasi-harmonic values hang on the fit's order, which no bar covers. The higher orders also follow the noise more, so they
  don't replace the parabola's.